# Polymorphs under pressure: Na4Li4In5Cu5P6, polymorph S4

DFT here is VASP in r²SCAN+rVV10.

The nominal charges in Na4Li4In5Cu5P6 are Na +1, Li +1, In +1, Cu +1 and P -3.

## The polymorphs of Na4Li4In5Cu5P6 under pressure

Pressure favours the denser polymorph, since its free energy rises at a rate equal to its volume. All are counted from S4, which has the lowest free energy at 300 K among those calculated in DFT, though it need not have the lowest static energy. To first order, one that lies ΔF above it and differs in volume by ΔV overtakes it at P = −ΔF/ΔV, where one GPa times one Å³ is 6.2415 meV. The static energy ΔE gives a second estimate, without vibrations or the orderings' entropy.

No new runs are needed for this. A static energy is that of the polymorph's lowest state, as it was relaxed for the ranking in r²SCAN+rVV10, with no spin–orbit coupling, and a volume is the mean over its states by their shares at 300 K. The free energies are those of the polymorphs' ranking, which adds the learned potential's harmonic vibrations and the orderings' entropy to DFT's energies. A relaxation settles a volume only roughly, so a ΔV within a chosen 0.5%, here 0.092 Å³/atom, is taken to leave the crossing unresolved.

| polymorph | volume (Å³/atom) | ΔV (Å³/atom) | ΔF at 300 K (meV/atom) | static ΔE (meV/atom) | crossing at 300 K (GPa) | static crossing (GPa) |
| --- | --- | --- | --- | --- | --- | --- |
| S4 | 18.362 | 0.000 | 0.00 | 0.00 | — | — |
| F1 | 17.960 | -0.402 | +0.18 | +0.84 | 0.07 | 0.33 |
| S17 | 18.628 | +0.266 | +1.24 | +3.18 | none | none |
| S25 | 18.705 | +0.343 | +2.44 | +4.06 | none | none |
| S23 | 18.456 | +0.094 | +2.75 | +4.82 | none | none |
| S19 | 18.324 | -0.038 | +3.71 | +6.26 | unresolved | unresolved |
| F1-8 | 18.194 | -0.168 | +5.33 | +5.63 | 5.08 | 5.37 |
| S21 | 17.977 | -0.385 | +5.40 | +5.58 | 2.25 | 2.32 |
| S16 | 18.472 | +0.110 | +6.28 | +5.91 | none | none |
| S34 | 18.338 | -0.024 | +7.51 | +9.71 | unresolved | unresolved |
| S748 | 18.989 | +0.627 | +27.81 | +30.94 | none | none |
| S1179 | 18.822 | +0.460 | +32.64 | +35.01 | none | none |

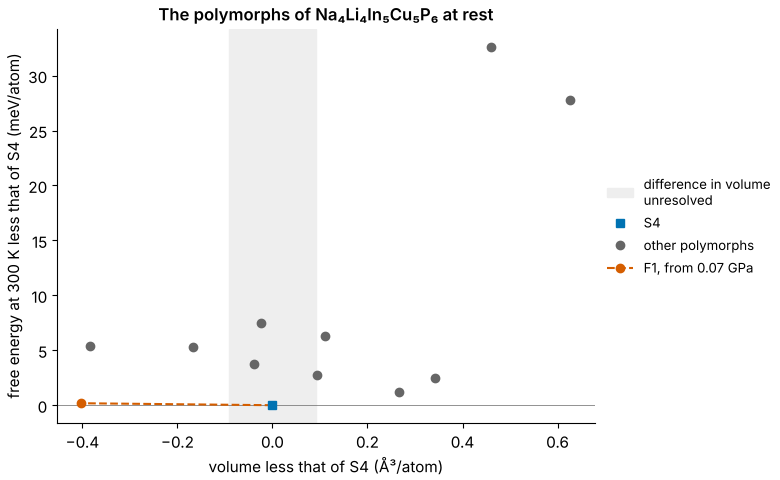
Each polymorph's free energy at 300 K against its static volume, both counted from those of S4. Pressure favours the points to the left. A dashed line leads to each polymorph that takes over, and its steepness is proportional to the pressure at which it does.

First order neglects that two polymorphs may compress differently, so it holds only at a pressure that is small beside the bulk modulus. That of S4 is 49.8 GPa, and the order is followed to a fifth of it, 10.0 GPa. At 300 K, F1 takes over from S4 at 0.18/(0.402 × 6.2415) = 0.07 GPa. Moving their difference in volume by 0.092 either way makes that 0.06 to 0.09 GPa, and each meV per atom of error in their free energies moves it by 0.40 GPa.

### How far to trust it

The thermal terms are the learned potential's and harmonic, which is poor for a polymorph with soft modes, and nothing here measures their error. The volumes are static ones at rest, so thermal expansion is left out. Only polymorphs that were calculated in DFT are compared, so a denser one that is high at rest would be missed, and so would decomposition into other compounds.
